# Thermoelectric transport: Ti6Sn2PbBr36, polymorph F1

The bands are VASP's, in r²SCAN, with a Hubbard U where the polymorph has one.

The nominal charges in Ti6Sn2PbBr36 are Ti +4, Sn +4, Pb +4 and Br -1.

## Thermoelectric transport in Ti6Sn2PbBr36 (F1)

The values are means over the orderings F1-1 (25%) and F1-10 (51%), by the shares that they stand for at 300 K. The other 24% of the polymorph is left out, and may differ. Each is treated as a perfect crystal, so the scattering by disorder among them is left out. The bands, and any rates of scattering, are those of the calculation of the carriers.

## Ordering F1-1

### From the bands alone

The Seebeck coefficient S is the mean entropy that a carrier takes with it, over its charge. It depends on how the time between collisions changes with energy, and not on its size, so with few carriers, all of one kind, the bands nearly settle it. Rigid bands are filled to each doping. Two simple models show how much it hangs on the scattering: one time for all carriers, and a rate in proportion to the density of states, as sound waves give. σ/τ is the conductivity for each second of that one time. A mean S is tr(σS)/tr σ, in which each direction counts by its conductivity, so off-diagonal terms can put it outside the three entries shown. The second model's rate can turn the sign of S, which is that model's doing and no prediction. Where heat excites about as many carriers as the doping gives, electrons and holes cancel in S, which then hangs on the gap and on the ratio of their times.

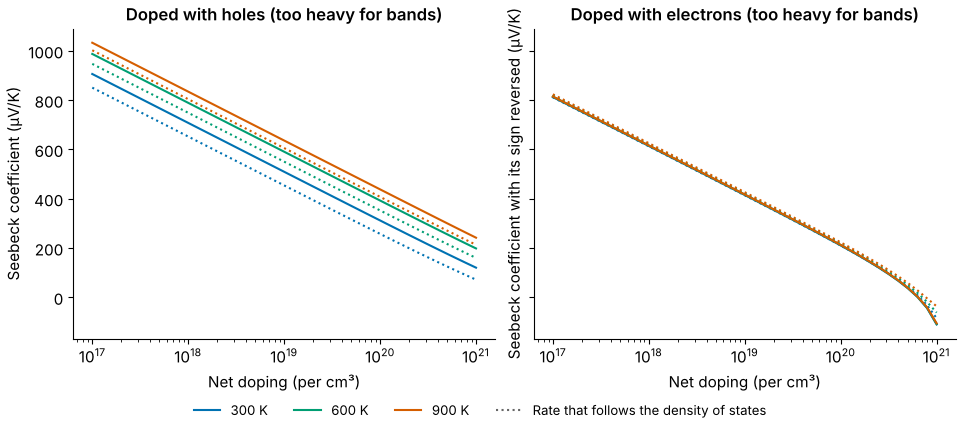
The Seebeck coefficient of ordering F1-1 of Ti6Sn2PbBr36 (F1) from its bands alone, for grains side by side. Solid lines give every carrier the same time between collisions, and dotted ones a rate of scattering in proportion to the density of states. Where the carriers are too heavy for bands, the values are only formal.

With holes, which are too heavy for band transport, so that these are formal values, BoltzTraP2's sums give the following, with S in μV/K:

| T (K) | Net doping per cm³ | Fermi level into the band (eV) | S xx | S yy | S zz | Mean S | Mean S in the second model | σ/τ (S/(m s)) |
| --- | --- | --- | --- | --- | --- | --- | --- | --- |
| 300 | 10¹⁷ | −0.227 | +908 | +941 | +899 | +906 | +851 | 2.91×10¹⁴ |
| 300 | 3×10¹⁷ | −0.198 | +813 | +846 | +805 | +812 | +756 | 8.73×10¹⁴ |
| 300 | 10¹⁸ | −0.167 | +709 | +742 | +701 | +708 | +652 | 2.91×10¹⁵ |
| 300 | 3×10¹⁸ | −0.139 | +615 | +648 | +606 | +613 | +558 | 8.73×10¹⁵ |
| 300 | 10¹⁹ | −0.107 | +511 | +544 | +503 | +510 | +454 | 2.90×10¹⁶ |
| 300 | 3×10¹⁹ | −0.079 | +417 | +450 | +408 | +415 | +360 | 8.63×10¹⁶ |
| 300 | 10²⁰ | −0.047 | +314 | +348 | +305 | +312 | +258 | 2.80×10¹⁷ |
| 300 | 3×10²⁰ | −0.017 | +221 | +258 | +211 | +219 | +166 | 7.80×10¹⁷ |
| 300 | 10²¹ | +0.021 | +123 | +164 | +109 | +120 | +72 | 2.05×10¹⁸ |
| 600 | 10¹⁷ | −0.516 | +988 | +1027 | +977 | +988 | +947 | 1.30×10¹⁴ |
| 600 | 3×10¹⁷ | −0.459 | +894 | +932 | +883 | +893 | +853 | 3.90×10¹⁴ |
| 600 | 10¹⁸ | −0.397 | +790 | +828 | +779 | +789 | +749 | 1.30×10¹⁵ |
| 600 | 3×10¹⁸ | −0.340 | +695 | +734 | +684 | +695 | +654 | 3.89×10¹⁵ |
| 600 | 10¹⁹ | −0.278 | +592 | +630 | +580 | +591 | +551 | 1.30×10¹⁶ |
| 600 | 3×10¹⁹ | −0.221 | +497 | +535 | +486 | +496 | +456 | 3.88×10¹⁶ |
| 600 | 10²⁰ | −0.158 | +393 | +432 | +382 | +393 | +353 | 1.28×10¹⁷ |
| 600 | 3×10²⁰ | −0.100 | +300 | +338 | +288 | +299 | +259 | 3.71×10¹⁷ |
| 600 | 10²¹ | −0.033 | +199 | +237 | +187 | +198 | +160 | 1.11×10¹⁸ |
| 900 | 10¹⁷ | −0.821 | +1032 | +1071 | +1022 | +1033 | +1003 | 8.55×10¹³ |
| 900 | 3×10¹⁷ | −0.735 | +937 | +977 | +927 | +939 | +908 | 2.56×10¹⁴ |
| 900 | 10¹⁸ | −0.642 | +833 | +873 | +823 | +835 | +804 | 8.55×10¹⁴ |
| 900 | 3×10¹⁸ | −0.557 | +738 | +778 | +729 | +740 | +710 | 2.56×10¹⁵ |
| 900 | 10¹⁹ | −0.463 | +635 | +674 | +625 | +636 | +606 | 8.54×10¹⁵ |
| 900 | 3×10¹⁹ | −0.378 | +540 | +580 | +530 | +542 | +511 | 2.56×10¹⁶ |
| 900 | 10²⁰ | −0.284 | +436 | +476 | +427 | +438 | +408 | 8.47×10¹⁶ |
| 900 | 3×10²⁰ | −0.198 | +342 | +382 | +333 | +344 | +314 | 2.49×10¹⁷ |
| 900 | 10²¹ | −0.099 | +240 | +280 | +230 | +242 | +213 | 7.79×10¹⁷ |

With four different tenths of the k-points left out of the fit, the mean S at 300 K and 10¹⁹ holes per cm³ is +507.5, +508.4, +507.7 and +509.2.

With electrons, which are too heavy for band transport, so that these are formal values, BoltzTraP2's sums give the following, with S in μV/K:

| T (K) | Net doping per cm³ | Fermi level into the band (eV) | S xx | S yy | S zz | Mean S | Mean S in the second model | σ/τ (S/(m s)) |
| --- | --- | --- | --- | --- | --- | --- | --- | --- |
| 300 | 10¹⁷ | −0.225 | −814 | −783 | −784 | −813 | −811 | 6.60×10¹³ |
| 300 | 3×10¹⁷ | −0.197 | −719 | −688 | −689 | −718 | −717 | 1.98×10¹⁴ |
| 300 | 10¹⁸ | −0.166 | −616 | −584 | −586 | −614 | −613 | 6.59×10¹⁴ |
| 300 | 3×10¹⁸ | −0.137 | −521 | −490 | −491 | −519 | −518 | 1.97×10¹⁵ |
| 300 | 10¹⁹ | −0.106 | −417 | −385 | −387 | −415 | −414 | 6.55×10¹⁵ |
| 300 | 3×10¹⁹ | −0.077 | −321 | −289 | −291 | −319 | −318 | 1.93×10¹⁶ |
| 300 | 10²⁰ | −0.044 | −212 | −180 | −182 | −211 | −210 | 6.08×10¹⁶ |
| 300 | 3×10²⁰ | −0.010 | −101 | −69 | −71 | −100 | −102 | 1.52×10¹⁷ |
| 300 | 10²¹ | +0.055 | +109 | +143 | +140 | +110 | +85 | 1.42×10¹⁷ |
| 600 | 10¹⁷ | −0.469 | −815 | −799 | −799 | −814 | −819 | 3.35×10¹³ |
| 600 | 3×10¹⁷ | −0.412 | −720 | −704 | −705 | −720 | −724 | 1.01×10¹⁴ |
| 600 | 10¹⁸ | −0.350 | −616 | −600 | −601 | −616 | −621 | 3.35×10¹⁴ |
| 600 | 3×10¹⁸ | −0.293 | −522 | −505 | −506 | −521 | −526 | 1.00×10¹⁵ |
| 600 | 10¹⁹ | −0.230 | −417 | −401 | −402 | −417 | −422 | 3.33×10¹⁵ |
| 600 | 3×10¹⁹ | −0.173 | −321 | −305 | −306 | −321 | −326 | 9.83×10¹⁵ |
| 600 | 10²⁰ | −0.107 | −213 | −196 | −197 | −212 | −218 | 3.09×10¹⁶ |
| 600 | 3×10²⁰ | −0.041 | −102 | −86 | −86 | −102 | −110 | 7.70×10¹⁶ |
| 600 | 10²¹ | +0.087 | +108 | +125 | +124 | +109 | +62 | 7.36×10¹⁶ |
| 900 | 10¹⁷ | −0.713 | −815 | −805 | −808 | −815 | −824 | 2.24×10¹³ |
| 900 | 3×10¹⁷ | −0.628 | −720 | −710 | −714 | −720 | −729 | 6.72×10¹³ |
| 900 | 10¹⁸ | −0.535 | −617 | −606 | −610 | −616 | −626 | 2.24×10¹⁴ |
| 900 | 3×10¹⁸ | −0.449 | −522 | −511 | −515 | −522 | −531 | 6.70×10¹⁴ |
| 900 | 10¹⁹ | −0.355 | −418 | −407 | −411 | −417 | −427 | 2.22×10¹⁵ |
| 900 | 3×10¹⁹ | −0.269 | −322 | −311 | −315 | −321 | −331 | 6.56×10¹⁵ |
| 900 | 10²⁰ | −0.171 | −213 | −202 | −207 | −213 | −223 | 2.06×10¹⁶ |
| 900 | 3×10²⁰ | −0.071 | −102 | −92 | −98 | −102 | −116 | 5.14×10¹⁶ |
| 900 | 10²¹ | +0.119 | +107 | +105 | +35 | +105 | +37 | 4.96×10¹⁶ |

With four different tenths of the k-points left out of the fit, the mean S at 300 K and 10¹⁹ electrons per cm³ is −415.2, −415.2, −415.3 and −415.3.

## Ordering F1-10

### From the bands alone

The Seebeck coefficient S is the mean entropy that a carrier takes with it, over its charge. It depends on how the time between collisions changes with energy, and not on its size, so with few carriers, all of one kind, the bands nearly settle it. Rigid bands are filled to each doping. Two simple models show how much it hangs on the scattering: one time for all carriers, and a rate in proportion to the density of states, as sound waves give. σ/τ is the conductivity for each second of that one time. A mean S is tr(σS)/tr σ, in which each direction counts by its conductivity, so off-diagonal terms can put it outside the three entries shown. The second model's rate can turn the sign of S, which is that model's doing and no prediction. Where heat excites about as many carriers as the doping gives, electrons and holes cancel in S, which then hangs on the gap and on the ratio of their times.

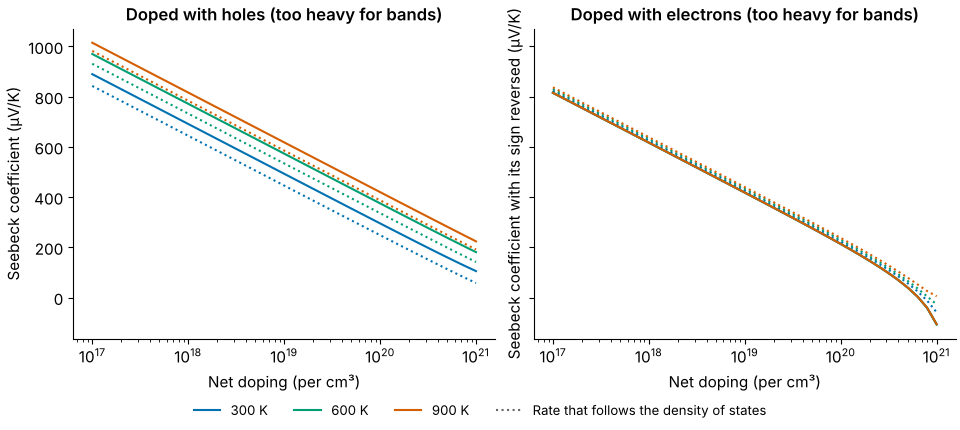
The Seebeck coefficient of ordering F1-10 of Ti6Sn2PbBr36 (F1) from its bands alone, for grains side by side. Solid lines give every carrier the same time between collisions, and dotted ones a rate of scattering in proportion to the density of states. Where the carriers are too heavy for bands, the values are only formal.

With holes, which are too heavy for band transport, so that these are formal values, BoltzTraP2's sums give the following, with S in μV/K:

| T (K) | Net doping per cm³ | Fermi level into the band (eV) | S xx | S yy | S zz | Mean S | Mean S in the second model | σ/τ (S/(m s)) |
| --- | --- | --- | --- | --- | --- | --- | --- | --- |
| 300 | 10¹⁷ | −0.229 | +888 | +898 | +896 | +890 | +843 | 1.85×10¹⁴ |
| 300 | 3×10¹⁷ | −0.200 | +793 | +804 | +801 | +795 | +748 | 5.55×10¹⁴ |
| 300 | 10¹⁸ | −0.169 | +690 | +700 | +698 | +691 | +644 | 1.85×10¹⁵ |
| 300 | 3×10¹⁸ | −0.141 | +595 | +605 | +603 | +597 | +550 | 5.54×10¹⁵ |
| 300 | 10¹⁹ | −0.109 | +491 | +502 | +499 | +493 | +446 | 1.84×10¹⁶ |
| 300 | 3×10¹⁹ | −0.081 | +397 | +407 | +405 | +399 | +352 | 5.46×10¹⁶ |
| 300 | 10²⁰ | −0.049 | +294 | +303 | +302 | +295 | +248 | 1.76×10¹⁷ |
| 300 | 3×10²⁰ | −0.018 | +203 | +208 | +209 | +202 | +156 | 4.79×10¹⁷ |
| 300 | 10²¹ | +0.020 | +113 | +105 | +112 | +105 | +58 | 1.18×10¹⁸ |
| 600 | 10¹⁷ | −0.515 | +977 | +968 | +976 | +970 | +931 | 7.77×10¹³ |
| 600 | 3×10¹⁷ | −0.458 | +882 | +874 | +881 | +875 | +836 | 2.33×10¹⁴ |
| 600 | 10¹⁸ | −0.396 | +778 | +770 | +777 | +772 | +733 | 7.77×10¹⁴ |
| 600 | 3×10¹⁸ | −0.339 | +684 | +675 | +683 | +677 | +638 | 2.33×10¹⁵ |
| 600 | 10¹⁹ | −0.277 | +580 | +571 | +579 | +573 | +534 | 7.76×10¹⁵ |
| 600 | 3×10¹⁹ | −0.220 | +485 | +477 | +484 | +479 | +440 | 2.32×10¹⁶ |
| 600 | 10²⁰ | −0.157 | +382 | +373 | +381 | +375 | +336 | 7.61×10¹⁶ |
| 600 | 3×10²⁰ | −0.099 | +289 | +279 | +287 | +281 | +242 | 2.19×10¹⁷ |
| 600 | 10²¹ | −0.031 | +189 | +177 | +186 | +181 | +141 | 6.38×10¹⁷ |
| 900 | 10¹⁷ | −0.818 | +1018 | +1013 | +1022 | +1015 | +982 | 4.86×10¹³ |
| 900 | 3×10¹⁷ | −0.732 | +923 | +918 | +927 | +920 | +888 | 1.46×10¹⁴ |
| 900 | 10¹⁸ | −0.639 | +819 | +814 | +823 | +817 | +784 | 4.86×10¹⁴ |
| 900 | 3×10¹⁸ | −0.554 | +724 | +720 | +729 | +722 | +689 | 1.46×10¹⁵ |
| 900 | 10¹⁹ | −0.460 | +621 | +616 | +625 | +618 | +585 | 4.86×10¹⁵ |
| 900 | 3×10¹⁹ | −0.375 | +526 | +521 | +530 | +524 | +491 | 1.45×10¹⁶ |
| 900 | 10²⁰ | −0.281 | +422 | +418 | +427 | +420 | +387 | 4.80×10¹⁶ |
| 900 | 3×10²⁰ | −0.194 | +328 | +323 | +333 | +326 | +293 | 1.41×10¹⁷ |
| 900 | 10²¹ | −0.096 | +225 | +221 | +231 | +224 | +192 | 4.33×10¹⁷ |

With four different tenths of the k-points left out of the fit, the mean S at 300 K and 10¹⁹ holes per cm³ is +495.3, +493.4, +491.0 and +491.1.

With electrons, which are too heavy for band transport, so that these are formal values, BoltzTraP2's sums give the following, with S in μV/K:

| T (K) | Net doping per cm³ | Fermi level into the band (eV) | S xx | S yy | S zz | Mean S | Mean S in the second model | σ/τ (S/(m s)) |
| --- | --- | --- | --- | --- | --- | --- | --- | --- |
| 300 | 10¹⁷ | −0.232 | −815 | −825 | −801 | −815 | −824 | 3.29×10¹³ |
| 300 | 3×10¹⁷ | −0.203 | −720 | −731 | −706 | −721 | −729 | 9.87×10¹³ |
| 300 | 10¹⁸ | −0.172 | −617 | −627 | −602 | −617 | −625 | 3.29×10¹⁴ |
| 300 | 3×10¹⁸ | −0.144 | −522 | −532 | −507 | −522 | −530 | 9.85×10¹⁴ |
| 300 | 10¹⁹ | −0.112 | −418 | −428 | −403 | −418 | −426 | 3.26×10¹⁵ |
| 300 | 3×10¹⁹ | −0.083 | −322 | −332 | −307 | −322 | −330 | 9.64×10¹⁵ |
| 300 | 10²⁰ | −0.051 | −213 | −223 | −198 | −213 | −223 | 3.04×10¹⁶ |
| 300 | 3×10²⁰ | −0.017 | −102 | −113 | −88 | −103 | −116 | 7.59×10¹⁶ |
| 300 | 10²¹ | +0.047 | +108 | +97 | +123 | +107 | +59 | 7.37×10¹⁶ |
| 600 | 10¹⁷ | −0.476 | −815 | −821 | −808 | −816 | −830 | 1.67×10¹³ |
| 600 | 3×10¹⁷ | −0.419 | −721 | −726 | −713 | −721 | −735 | 5.02×10¹³ |
| 600 | 10¹⁸ | −0.357 | −617 | −622 | −609 | −617 | −632 | 1.67×10¹⁴ |
| 600 | 3×10¹⁸ | −0.300 | −522 | −528 | −515 | −522 | −537 | 5.01×10¹⁴ |
| 600 | 10¹⁹ | −0.237 | −418 | −423 | −410 | −418 | −433 | 1.66×10¹⁵ |
| 600 | 3×10¹⁹ | −0.180 | −322 | −327 | −314 | −322 | −337 | 4.90×10¹⁵ |
| 600 | 10²⁰ | −0.114 | −213 | −219 | −206 | −213 | −230 | 1.54×10¹⁶ |
| 600 | 3×10²⁰ | −0.048 | −103 | −108 | −95 | −103 | −123 | 3.86×10¹⁶ |
| 600 | 10²¹ | +0.079 | +108 | +102 | +115 | +107 | +28 | 3.75×10¹⁶ |
| 900 | 10¹⁷ | −0.720 | −815 | −819 | −811 | −816 | −837 | 1.12×10¹³ |
| 900 | 3×10¹⁷ | −0.635 | −721 | −725 | −716 | −721 | −742 | 3.36×10¹³ |
| 900 | 10¹⁸ | −0.541 | −617 | −621 | −612 | −617 | −639 | 1.12×10¹⁴ |
| 900 | 3×10¹⁸ | −0.456 | −522 | −526 | −517 | −522 | −544 | 3.35×10¹⁴ |
| 900 | 10¹⁹ | −0.362 | −418 | −422 | −413 | −418 | −440 | 1.11×10¹⁵ |
| 900 | 3×10¹⁹ | −0.276 | −322 | −326 | −317 | −322 | −344 | 3.28×10¹⁵ |
| 900 | 10²⁰ | −0.178 | −213 | −217 | −209 | −213 | −237 | 1.03×10¹⁶ |
| 900 | 3×10²⁰ | −0.078 | −103 | −107 | −98 | −103 | −133 | 2.58×10¹⁶ |
| 900 | 10²¹ | +0.111 | +107 | +101 | +106 | +106 | −5 | 2.51×10¹⁶ |

With four different tenths of the k-points left out of the fit, the mean S at 300 K and 10¹⁹ electrons per cm³ is −417.9, −417.9, −417.9 and −417.8.

### Limits

The error bar on a Seebeck coefficient from the bands alone is its largest change when a tenth of the k-points is left out of the fit. That covers the sampling alone, and not the functional or the model. Two of the holes' bands meet within 0.1 eV of the edge. The series rounds such a crossing, which can move the mass by more than its error bar. Spin–orbit coupling is left out of F1-1 and F1-10, though heavy elements make up much of a band edge in the run that relaxed the cell, so that side's mass is uncertain. No power factor of F1-1 is given for holes. The holes' conductivity mass is over 3 electron masses, so they would go only about an atomic spacing between collisions, and band transport doesn't describe them. No power factor of F1-1 is given for electrons. The electrons' conductivity mass is over 3 electron masses, so they would go only about an atomic spacing between collisions, and band transport doesn't describe them. The holes are so heavy that they may hop, and the Seebeck coefficient of a band then doesn't apply. The electrons are so heavy that they may hop, and the Seebeck coefficient of a band then doesn't apply. The bands are taken as rigid, and as they are at 0 K. Whether the crystal can be doped so far, or survives these temperatures, isn't decided here.
